# The search for the structures of Yb5Tl3F24 (part 1 of 2)

The nominal charges in Yb5Tl3F24 are Yb +3, Tl +3 and F -1. A search relaxed 25597 starts, in cells of up to 64 atoms, and found 2314 distinct states, numbered from the lowest. These energies come from a learned interatomic potential, not from DFT, and are for static structures at zero pressure. They are in meV per atom above the lowest state. A structure is given by its space group, its conventional cell in Å and degrees, and one atom of each site, with its Wyckoff position and fractional coordinates. Wave vectors and meshes refer to the primitive cell that was calculated, which isn't always the one printed. An atom's neighbours are those within 1.2 times the distance of its nearest, with each distance scaled by the two atoms' covalent radii, and any within the sum of those radii.

## The course of the search

Of the states, 910 lie within 5 meV/atom of the lowest, 910 within 10, 921 within 25, 1332 within 50 and 2120 within 100. After the first search, 3 more lineages each began from starts of their own, and then all were merged. Before the merger the first search ended at +0.1 meV/atom, and the others at 0.0, +0.1 and 0.0. No start reached the lowest state directly: it came from changing or reordering another. Within 50 meV/atom of it, starts reached 1323 states, 740 of them only once and 202 twice. By the Chao1 estimate about 1347 more in that range were missed.

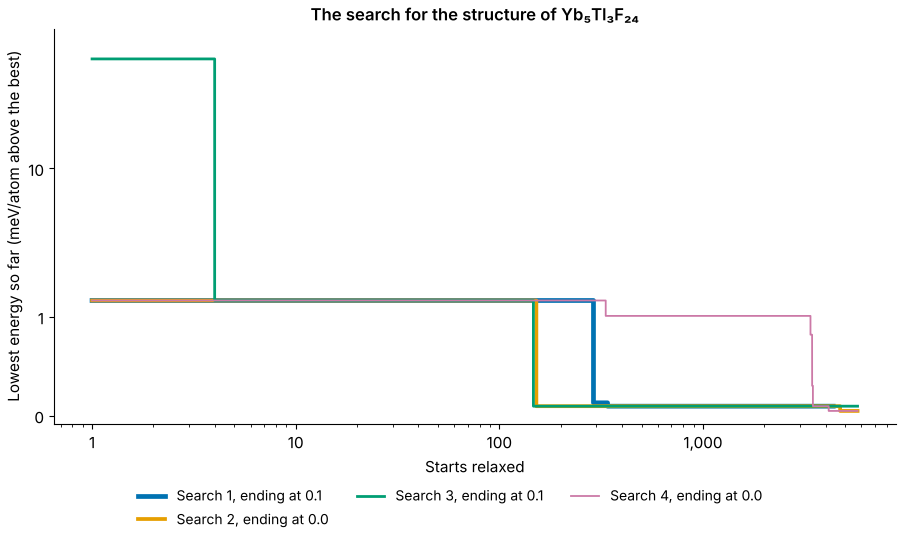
The lowest energy against the number of starts in 4 independent searches, which ended at 0.1, 0.0, 0.1 and 0.0 meV/atom above the lowest state. They were then merged, and 3,960 more starts, not shown, found nothing lower. The energy axis is linear up to 1 meV/atom and logarithmic above.

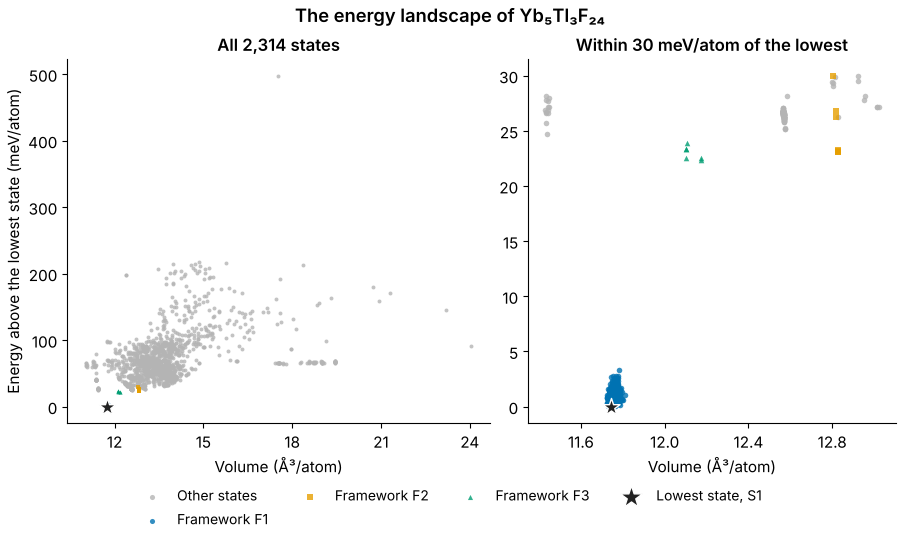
The energy and volume of the 2,314 states that the search relaxed fully, of which 1,029 lie within 30 meV/atom of the lowest. The lowest, S1, has space group P21 and 11.74 Å³/atom. Only the lower starts were followed to the end, so high states are under-counted. A framework's colour marks any state that loosely matches its geometry, in a cell of any size.

## The low-lying structures

S1, with 64 atoms in the cell that was calculated:
P21; a 6.022, b 4.595, c 27.160, α 90.0, β 90.0, γ 90.0
Yb 2a 0.381 0.044 0.063
Yb 2a 0.883 0.458 0.313
Yb 2a 0.617 0.544 0.188
Yb 2a 0.383 0.045 0.312
Yb 2a 0.882 0.458 0.562
Tl 2a 0.112 0.958 0.188
Tl 2a 0.886 0.458 0.063
Tl 2a 0.387 0.044 0.563
F 2a 0.407 0.848 0.141
F 2a 0.416 0.861 0.391
F 2a 0.907 0.655 0.391
F 2a 0.918 0.644 0.143
F 2a 0.592 0.346 0.016
F 2a 0.085 0.148 0.267
F 2a 0.916 0.642 0.234
F 2a 0.225 0.608 0.063
F 2a 0.407 0.847 0.234
F 2a 0.918 0.643 0.983
F 2a 0.718 0.880 0.312
F 2a 0.080 0.143 0.108
F 2a 0.086 0.148 0.360
F 2a 0.585 0.354 0.358
F 2a 0.592 0.347 0.109
F 2a 0.711 0.862 0.063
F 2a 0.218 0.622 0.314
F 2a 0.774 0.108 0.188
F 2a 0.586 0.354 0.265
F 2a 0.286 0.364 0.187
F 2a 0.580 0.358 0.518
F 2a 0.213 0.639 0.562
F 2a 0.907 0.654 0.484
F 2a 0.726 0.895 0.563
Yb has 8 F at 2.16–2.32 Å; Tl has 8 F at 2.14–2.35 Å.
Volume 11.74 Å³/atom. Energy 0.0 meV/atom.
By those neighbours, the Yb polyhedra share corners and edges with one another and form a three-dimensional network; the Tl polyhedra share corners with one another and form chains. All the bonds between cations and anions together form a three-dimensional network.

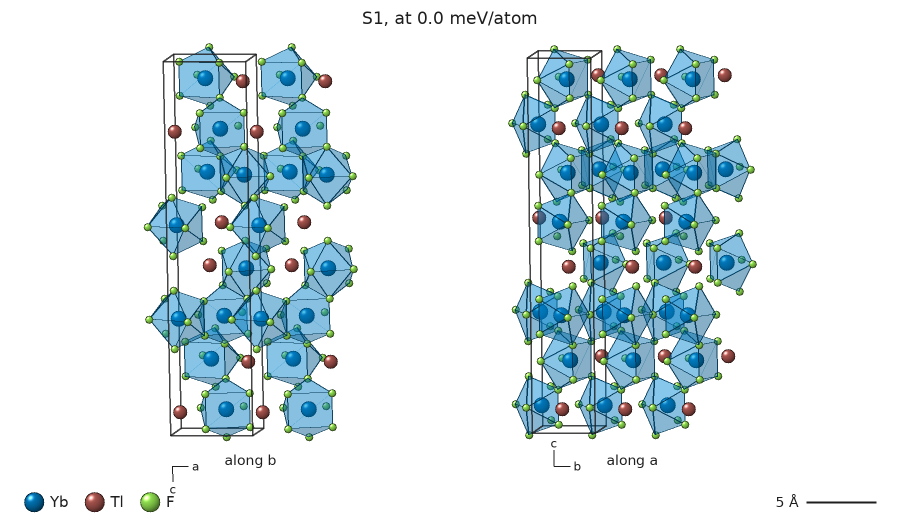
S1, at 0.0 meV/atom, seen along b (left) and along a (right), with its conventional cell outlined. Polyhedra are drawn round Yb, and the bonds of Tl are left out.

S2, with 64 atoms in the cell that was calculated:
Pm; a 4.596, b 27.159, c 6.021, α 90.0, β 90.0, γ 90.0
Yb 2c 0.955 0.875 0.130
Yb 2c 0.541 0.625 0.632
Yb 1a 0.455 0.000 0.368
Yb 2c 0.455 0.750 0.367
Yb 2c 0.954 0.625 0.132
Yb 1b 0.040 0.500 0.865
Tl 2c 0.041 0.749 0.862
Tl 2c 0.541 0.875 0.636
Tl 1a 0.041 0.000 0.863
Tl 1b 0.454 0.500 0.362
F 2c 0.151 0.797 0.157
F 2c 0.138 0.546 0.166
F 2c 0.344 0.546 0.656
F 2c 0.355 0.795 0.668
F 2c 0.653 0.922 0.341
F 2c 0.850 0.670 0.834
F 2c 0.152 0.953 0.157
F 2c 0.357 0.703 0.665
F 2c 0.391 0.875 0.975
F 2c 0.152 0.703 0.157
F 2c 0.356 0.954 0.667
F 2c 0.118 0.626 0.468
F 2c 0.856 0.829 0.830
F 2c 0.850 0.577 0.836
F 2c 0.644 0.579 0.333
F 2c 0.652 0.828 0.342
F 2c 0.137 0.875 0.460
F 2c 0.375 0.624 0.967
F 1a 0.636 0.000 0.037
F 2c 0.891 0.749 0.524
F 1a 0.891 0.000 0.524
F 2c 0.645 0.672 0.335
F 2c 0.856 0.921 0.831
F 2c 0.635 0.750 0.036
F 1b 0.604 0.500 0.024
F 1b 0.862 0.500 0.534
Yb has 8 F at 2.16–2.32 Å; Tl has 8 F at 2.14–2.35 Å.
Volume 11.74 Å³/atom. Energy 0.0 meV/atom.
By those neighbours, the Yb polyhedra share corners and edges with one another and form a three-dimensional network; the Tl polyhedra share corners with one another and form isolated groups and chains. All the bonds between cations and anions together form a three-dimensional network.

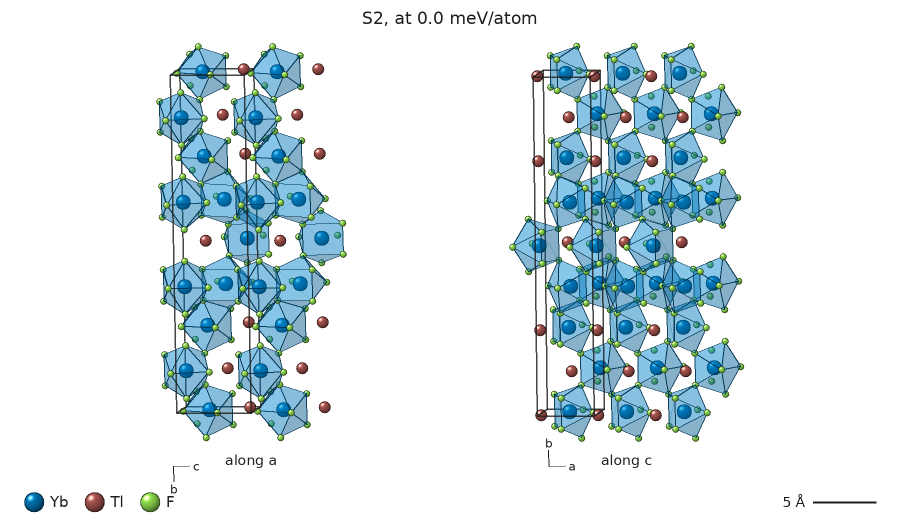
S2, at 0.0 meV/atom, seen along a (left) and along c (right), with its conventional cell outlined. Polyhedra are drawn round Yb, and the bonds of Tl are left out.

S3, with 32 atoms in the cell that was calculated:
Cm; a 12.049, b 13.581, c 4.591, α 90.0, β 90.1, γ 90.0
Yb 2a 0.068 0.000 0.713
Yb 2a 0.815 0.000 0.303
Yb 2a 0.317 0.000 0.298
Yb 4b 0.434 0.749 0.800
Tl 2a 0.568 0.000 0.714
Tl 4b 0.682 0.749 0.214
F 2a 0.982 0.000 0.131
F 2a 0.482 0.000 0.119
F 2a 0.237 0.000 0.870
F 2a 0.737 0.000 0.867
F 4b 0.584 0.161 0.900
F 4b 0.583 0.345 0.897
F 4b 0.330 0.157 0.103
F 4b 0.828 0.843 0.105
F 4b 0.418 0.407 0.608
F 4b 0.422 0.094 0.603
F 4b 0.665 0.092 0.401
F 4b 0.168 0.909 0.399
F 4b 0.513 0.748 0.364
F 4b 0.268 0.249 0.621
Yb has 8 F at 2.15–2.32 Å; Tl has 8 F at 2.13–2.35 Å.
Volume 11.74 Å³/atom. Energy 0.0 meV/atom.
By those neighbours, the Yb polyhedra share corners and edges with one another and form a three-dimensional network; the Tl polyhedra share corners with one another and form chains. All the bonds between cations and anions together form a three-dimensional network.

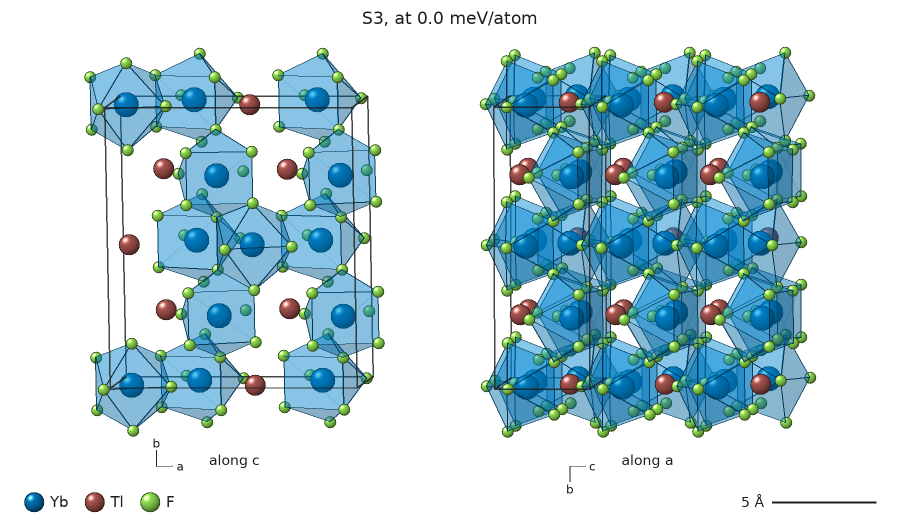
S3, at 0.0 meV/atom, seen along c (left) and along a (right), with its conventional cell outlined. Polyhedra are drawn round Yb, and the bonds of Tl are left out.

S4, with 64 atoms in the cell that was calculated:
P21; a 9.075, b 4.595, c 18.156, α 90.0, β 96.9, γ 90.0
Yb 2a 0.932 0.714 0.341
Yb 2a 0.184 0.299 0.968
Yb 2a 0.682 0.298 0.217
Yb 2a 0.315 0.800 0.283
Yb 2a 0.184 0.304 0.467
Tl 2a 0.431 0.713 0.091
Tl 2a 0.066 0.213 0.160
Tl 2a 0.432 0.715 0.591
F 2a 0.020 0.119 0.885
F 2a 0.516 0.119 0.134
F 2a 0.762 0.872 0.257
F 2a 0.262 0.863 0.006
F 2a 0.254 0.900 0.163
F 2a 0.072 0.897 0.256
F 2a 0.512 0.104 0.288
F 2a 0.328 0.102 0.882
F 2a 0.174 0.610 0.369
F 2a 0.484 0.603 0.211
F 2a 0.242 0.399 0.088
F 2a 0.923 0.401 0.245
F 2a 0.235 0.364 0.245
F 2a 0.481 0.622 0.366
F 2a 0.425 0.399 0.996
F 2a 0.740 0.401 0.337
F 2a 0.986 0.603 0.961
F 2a 0.826 0.102 0.132
F 2a 0.018 0.134 0.383
F 2a 0.262 0.869 0.508
F 2a 0.327 0.106 0.383
F 2a 0.239 0.400 0.589
F 2a 0.425 0.404 0.498
F 2a 0.988 0.611 0.462
Yb has 8 F at 2.15–2.32 Å; Tl has 8 F at 2.14–2.36 Å.
Volume 11.74 Å³/atom. Energy +0.1 meV/atom.
By those neighbours, the Yb polyhedra share corners and edges with one another and form a three-dimensional network; the Tl polyhedra share corners with one another and form chains. All the bonds between cations and anions together form a three-dimensional network.

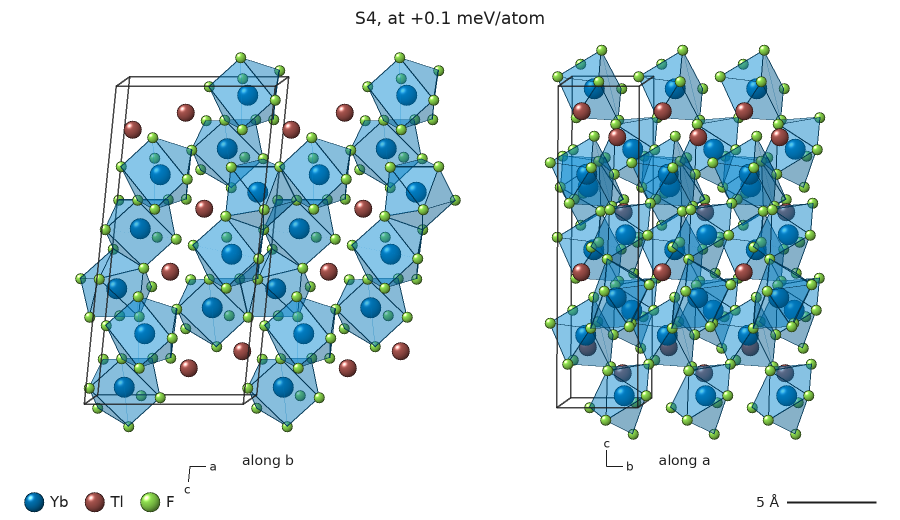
S4, at +0.1 meV/atom, seen along b (left) and along a (right), with its conventional cell outlined. Polyhedra are drawn round Yb, and the bonds of Tl are left out.

S5, with 64 atoms in the cell that was calculated:
P1; a 4.606, b 6.015, c 27.174, α 90.1, β 90.1, γ 90.0
Yb 0.544 0.617 0.063
Yb 0.960 0.119 0.313
Yb 0.045 0.381 0.938
Yb 0.045 0.383 0.187
Yb 0.546 0.619 0.312
Yb 0.459 0.883 0.938
Yb 0.043 0.381 0.688
Yb 0.962 0.119 0.562
Yb 0.543 0.615 0.813
Yb 0.462 0.885 0.437
Tl 0.459 0.888 0.188
Tl 0.959 0.113 0.062
Tl 0.457 0.884 0.687
Tl 0.548 0.616 0.563
Tl 0.958 0.111 0.813
Tl 0.047 0.390 0.437
F 0.349 0.593 0.141
F 0.363 0.587 0.390
F 0.158 0.095 0.391
F 0.146 0.081 0.143
F 0.849 0.408 0.016
F 0.651 0.916 0.267
F 0.353 0.586 0.985
F 0.143 0.085 0.234
F 0.111 0.775 0.062
F 0.348 0.594 0.234
F 0.149 0.084 0.984
F 0.381 0.284 0.311
F 0.646 0.920 0.107
F 0.651 0.916 0.360
F 0.855 0.417 0.358
F 0.849 0.407 0.110
F 0.365 0.286 0.063
F 0.125 0.784 0.313
F 0.877 0.714 0.938
F 0.610 0.226 0.188
F 0.621 0.220 0.938
F 0.855 0.415 0.265
F 0.644 0.914 0.016
F 0.864 0.714 0.187
F 0.345 0.591 0.643
F 0.352 0.585 0.891
F 0.148 0.083 0.892
F 0.146 0.086 0.640
F 0.859 0.422 0.518
F 0.644 0.918 0.768
F 0.361 0.583 0.482
F 0.146 0.079 0.732
F 0.142 0.788 0.561
F 0.347 0.589 0.735
F 0.158 0.097 0.484
F 0.363 0.284 0.812
F 0.660 0.909 0.607
F 0.643 0.913 0.860
F 0.848 0.407 0.859
F 0.858 0.415 0.610
F 0.393 0.280 0.563
F 0.109 0.773 0.813
F 0.896 0.728 0.437
F 0.612 0.220 0.687
F 0.643 0.216 0.438
F 0.846 0.404 0.766
F 0.658 0.911 0.515
F 0.863 0.712 0.689
Yb has 8 F at 2.15–2.33 Å; Tl has 8 F at 2.14–2.37 Å.
Volume 11.76 Å³/atom. Energy +0.1 meV/atom.
By those neighbours, the Yb polyhedra share corners and edges with one another and form a three-dimensional network; the Tl polyhedra share corners and edges with one another and form chains. All the bonds between cations and anions together form a three-dimensional network.

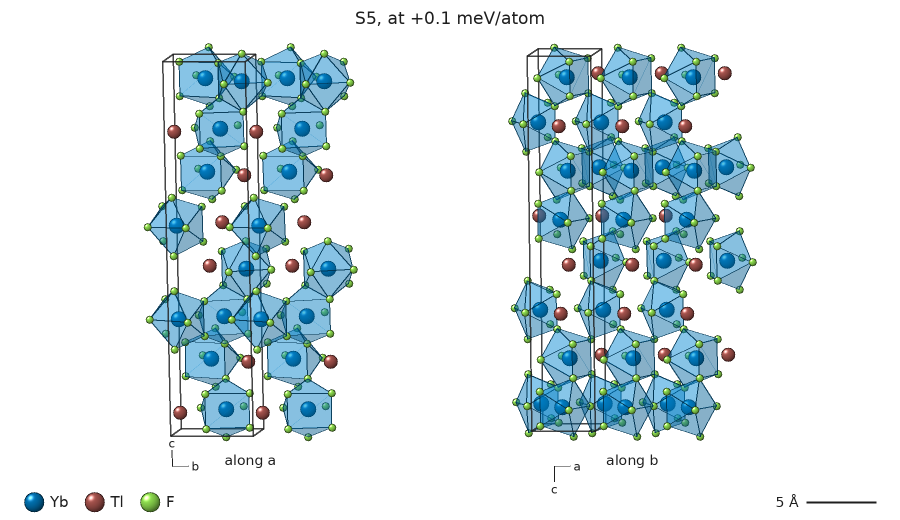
S5, at +0.1 meV/atom, seen along a (left) and along b (right), with its conventional cell outlined. Polyhedra are drawn round Yb, and the bonds of Tl are left out.

S6, with 32 atoms in the cell that was calculated:
Cm; a 9.174, b 13.575, c 7.565, α 90.0, β 127.2, γ 90.0
Yb 2a 0.614 0.500 0.867
Yb 2a 0.067 0.500 0.365
Yb 4b 0.247 0.251 0.632
Yb 2a 0.116 0.500 0.870
Tl 4b 0.205 0.250 0.136
Tl 2a 0.572 0.500 0.363
F 4b 0.450 0.250 0.475
F 2a 0.360 0.500 0.541
F 2a 0.979 0.500 0.027
F 4b 0.823 0.250 0.963
F 4b 0.316 0.409 0.169
F 4b 0.003 0.157 0.840
F 4b 0.645 0.156 0.333
F 4b 0.164 0.406 0.662
F 2a 0.864 0.500 0.531
F 2a 0.477 0.500 0.026
F 4b 0.812 0.408 0.165
F 4b 0.504 0.157 0.842
F 4b 0.146 0.160 0.331
F 4b 0.664 0.407 0.657
Yb has 8 F at 2.14–2.32 Å; Tl has 8 F at 2.14–2.33 Å.
Volume 11.73 Å³/atom. Energy +0.1 meV/atom.
By those neighbours, the Yb polyhedra share corners and edges with one another and form a three-dimensional network; the Tl polyhedra share corners with one another and form sheets. All the bonds between cations and anions together form a three-dimensional network.

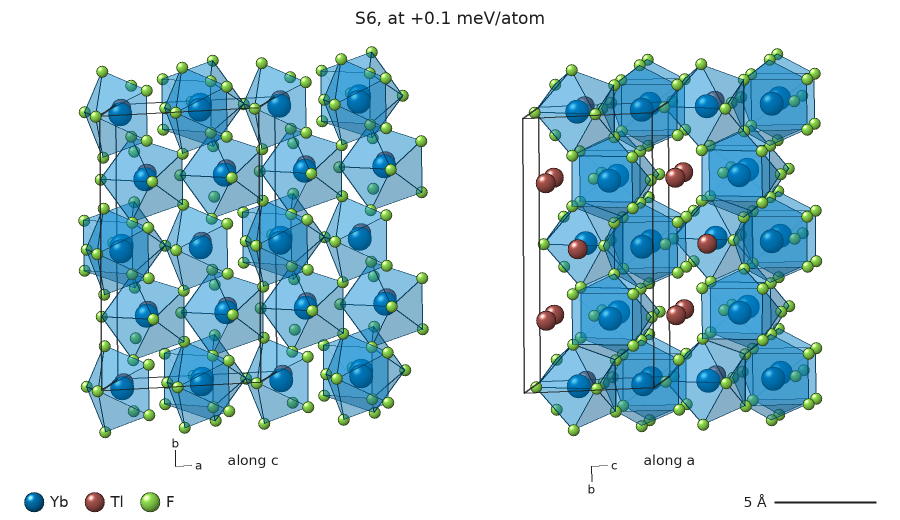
S6, at +0.1 meV/atom, seen along c (left) and along a (right), with its conventional cell outlined. Polyhedra are drawn round Yb, and the bonds of Tl are left out.

S7, with 64 atoms in the cell that was calculated:
P1; a 4.606, b 6.015, c 27.171, α 89.9, β 89.9, γ 89.9
Yb 0.029 0.870 0.127
Yb 0.449 0.372 0.378
Yb 0.530 0.634 0.002
Yb 0.530 0.634 0.252
Yb 0.034 0.872 0.628
Yb 0.446 0.368 0.877
Yb 0.531 0.637 0.753
Yb 0.448 0.371 0.628
Yb 0.032 0.871 0.877
Yb 0.950 0.137 0.503
Tl 0.944 0.137 0.253
Tl 0.444 0.364 0.127
Tl 0.035 0.869 0.378
Tl 0.945 0.138 0.002
Tl 0.947 0.140 0.753
Tl 0.535 0.642 0.503
F 0.834 0.841 0.205
F 0.848 0.835 0.458
F 0.646 0.349 0.456
F 0.632 0.333 0.208
F 0.332 0.658 0.080
F 0.147 0.161 0.333
F 0.834 0.843 0.049
F 0.634 0.338 0.300
F 0.594 0.026 0.127
F 0.832 0.845 0.298
F 0.631 0.333 0.047
F 0.880 0.532 0.377
F 0.129 0.170 0.173
F 0.145 0.163 0.425
F 0.347 0.674 0.423
F 0.331 0.657 0.174
F 0.847 0.539 0.127
F 0.629 0.040 0.379
F 0.351 0.965 0.003
F 0.099 0.473 0.254
F 0.096 0.477 0.002
F 0.346 0.667 0.330
F 0.130 0.170 0.082
F 0.351 0.966 0.251
F 0.837 0.846 0.706
F 0.835 0.843 0.956
F 0.630 0.337 0.955
F 0.632 0.337 0.707
F 0.343 0.669 0.583
F 0.134 0.169 0.832
F 0.850 0.839 0.550
F 0.631 0.338 0.799
F 0.613 0.036 0.627
F 0.837 0.845 0.799
F 0.646 0.347 0.549
F 0.863 0.537 0.877
F 0.138 0.170 0.673
F 0.135 0.168 0.923
F 0.339 0.665 0.924
F 0.343 0.667 0.675
F 0.868 0.536 0.629
F 0.607 0.031 0.877
F 0.384 0.980 0.504
F 0.098 0.478 0.753
F 0.131 0.468 0.502
F 0.340 0.665 0.830
F 0.139 0.168 0.581
F 0.355 0.969 0.753
Yb has 8 F at 2.15–2.32 Å; Tl has 8 F at 2.14–2.38 Å.
Volume 11.76 Å³/atom. Energy +0.1 meV/atom.
By those neighbours, the Yb polyhedra share corners and edges with one another and form a three-dimensional network; the Tl polyhedra share corners and edges with one another and form isolated groups and chains. All the bonds between cations and anions together form a three-dimensional network.

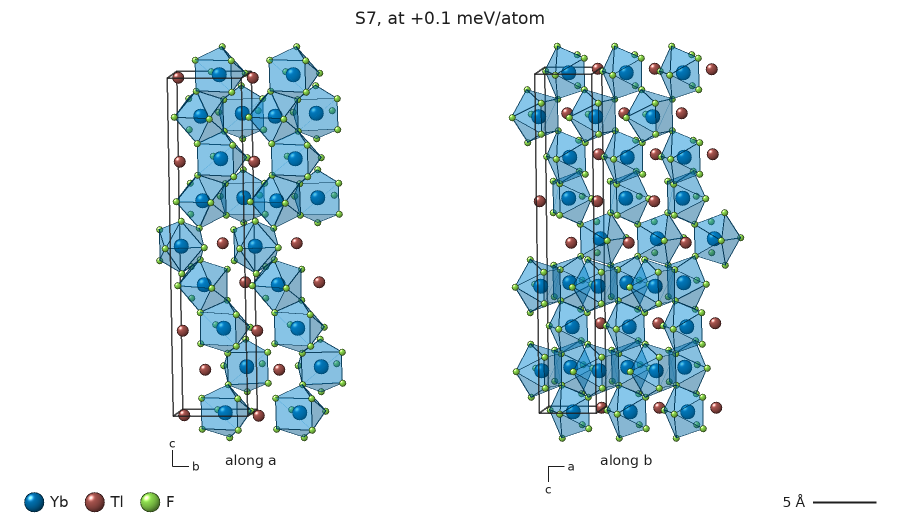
S7, at +0.1 meV/atom, seen along a (left) and along b (right), with its conventional cell outlined. Polyhedra are drawn round Yb, and the bonds of Tl are left out.

S8, with 64 atoms in the cell that was calculated:
Cm; a 9.183, b 27.148, c 7.566, α 90.0, β 127.2, γ 90.0
Yb 4b 0.036 0.750 0.869
Yb 4b 0.669 0.625 0.635
Yb 4b 0.666 0.875 0.630
Yb 2a 0.036 0.000 0.871
Yb 4b 0.216 0.625 0.136
Yb 2a 0.537 0.000 0.867
Tl 4b 0.211 0.875 0.137
Tl 2a 0.577 0.000 0.363
Tl 4b 0.577 0.750 0.365
Tl 2a 0.078 0.000 0.367
F 4b 0.619 0.828 0.839
F 4b 0.120 0.578 0.839
F 4b 0.967 0.579 0.331
F 4b 0.467 0.829 0.332
F 4b 0.780 0.703 0.661
F 4b 0.638 0.954 0.167
F 4b 0.620 0.672 0.844
F 4b 0.333 0.750 0.026
F 4b 0.471 0.671 0.337
F 2a 0.460 0.000 0.536
F 4b 0.637 0.797 0.167
F 4b 0.279 0.547 0.658
F 4b 0.779 0.797 0.659
F 4b 0.460 0.750 0.538
F 2a 0.332 0.000 0.026
F 4b 0.924 0.625 0.961
F 4b 0.802 0.875 0.473
F 4b 0.807 0.625 0.476
F 4b 0.636 0.705 0.170
F 4b 0.919 0.875 0.969
F 4b 0.619 0.578 0.843
F 4b 0.471 0.579 0.338
F 4b 0.136 0.954 0.170
F 2a 0.961 0.000 0.540
F 4b 0.781 0.547 0.661
F 2a 0.834 0.000 0.027
Yb has 8 F at 2.14–2.32 Å; Tl has 8 F at 2.14–2.33 Å.
Volume 11.73 Å³/atom. Energy +0.1 meV/atom.
By those neighbours, the Yb polyhedra share corners and edges with one another and form a three-dimensional network; the Tl polyhedra share corners with one another and form sheets. All the bonds between cations and anions together form a three-dimensional network.

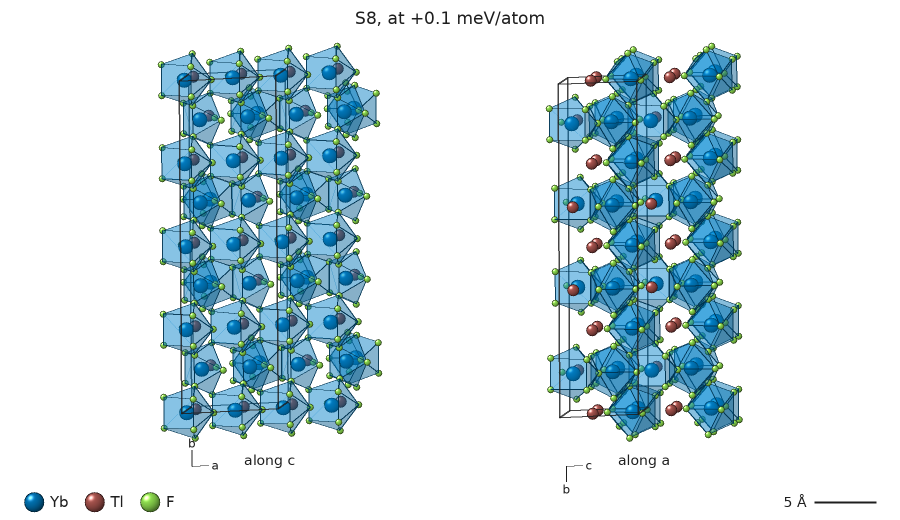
S8, at +0.1 meV/atom, seen along c (left) and along a (right), with its conventional cell outlined. Polyhedra are drawn round Yb, and the bonds of Tl are left out.

S9, with 64 atoms in the cell that was calculated:
P1; a 9.182, b 10.170, c 10.173, α 72.6, β 63.2, γ 63.2
Yb 0.602 0.050 0.448
Yb 0.100 0.553 0.949
Yb 0.396 0.303 0.197
Yb 0.599 0.421 0.578
Yb 0.103 0.417 0.581
Yb 0.601 0.553 0.947
Yb 0.098 0.052 0.448
Yb 0.599 0.920 0.081
Yb 0.897 0.668 0.331
Yb 0.099 0.922 0.078
Tl 0.895 0.803 0.695
Tl 0.394 0.168 0.833
Tl 0.891 0.169 0.832
Tl 0.891 0.305 0.195
Tl 0.393 0.804 0.694
Tl 0.392 0.668 0.330
F 0.458 0.163 0.025
F 0.355 0.408 0.779
F 0.640 0.981 0.839
F 0.543 0.220 0.591
F 0.959 0.993 0.689
F 0.355 0.247 0.440
F 0.044 0.562 0.750
F 0.641 0.314 0.004
F 0.191 0.253 0.748
F 0.816 0.000 0.002
F 0.461 0.991 0.688
F 0.853 0.250 0.435
F 0.140 0.311 0.009
F 0.541 0.564 0.749
F 0.681 0.222 0.279
F 0.820 0.972 0.525
F 0.191 0.717 0.781
F 0.313 0.472 0.029
F 0.690 0.256 0.744
F 0.321 0.497 0.501
F 0.855 0.911 0.276
F 0.961 0.657 0.523
F 0.041 0.724 0.088
F 0.146 0.473 0.339
F 0.459 0.662 0.519
F 0.352 0.908 0.278
F 0.642 0.479 0.337
F 0.540 0.723 0.090
F 0.958 0.497 0.191
F 0.355 0.751 0.936
F 0.039 0.064 0.249
F 0.647 0.808 0.502
F 0.182 0.752 0.248
F 0.814 0.499 0.498
F 0.458 0.497 0.187
F 0.854 0.751 0.936
F 0.142 0.809 0.506
F 0.541 0.060 0.252
F 0.690 0.718 0.782
F 0.817 0.475 0.026
F 0.191 0.214 0.285
F 0.318 0.972 0.525
F 0.692 0.756 0.242
F 0.317 0.000 0.002
F 0.856 0.410 0.777
F 0.957 0.163 0.021
F 0.041 0.221 0.592
F 0.140 0.980 0.838
Yb has 8 F at 2.14–2.32 Å; Tl has 8 F at 2.13–2.36 Å.
Volume 11.74 Å³/atom. Energy +0.1 meV/atom.
By those neighbours, the Yb polyhedra share corners and edges with one another and form a three-dimensional network; the Tl polyhedra share corners with one another and form sheets. All the bonds between cations and anions together form a three-dimensional network.

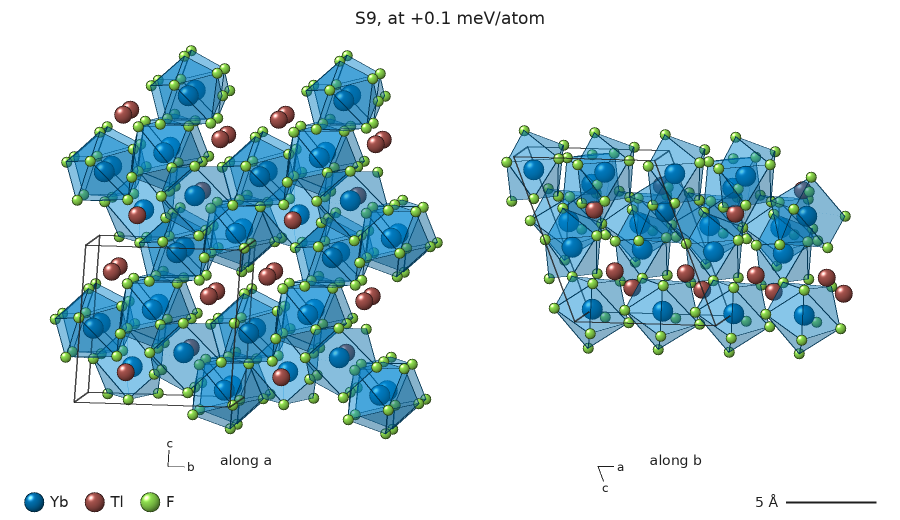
S9, at +0.1 meV/atom, seen along a (left) and along b (right), with its conventional cell outlined. Polyhedra are drawn round Yb, and the bonds of Tl are left out.

S10, with 64 atoms in the cell that was calculated:
Cm; a 15.165, b 13.579, c 7.567, α 90.0, β 105.4, γ 90.0
Yb 2a 0.175 0.500 0.985
Yb 2a 0.197 0.500 0.526
Yb 4b 0.764 0.249 0.895
Yb 2a 0.449 0.500 0.028
Yb 2a 0.425 0.500 0.484
Yb 4b 0.014 0.751 0.396
Yb 2a 0.699 0.500 0.528
Yb 2a 0.947 0.500 0.027
Tl 4b 0.993 0.250 0.850
Tl 4b 0.243 0.749 0.350
Tl 2a 0.675 0.500 0.986
Tl 2a 0.926 0.500 0.488
F 4b 0.049 0.908 0.928
F 4b 0.714 0.339 0.096
F 4b 0.214 0.656 0.093
F 4b 0.047 0.591 0.929
F 2a 0.129 0.500 0.233
F 4b 0.115 0.750 0.756
F 4b 0.141 0.657 0.443
F 4b 0.297 0.592 0.429
F 2a 0.382 0.500 0.734
F 4b 0.143 0.843 0.443
F 4b 0.802 0.251 0.640
F 4b 0.798 0.408 0.427
F 2a 0.322 0.500 0.108
F 4b 0.891 0.344 0.944
F 4b 0.052 0.749 0.141
F 4b 0.223 0.594 0.783
F 4b 0.973 0.094 0.283
F 4b 0.893 0.157 0.942
F 4b 0.964 0.156 0.593
F 2a 0.071 0.500 0.613
F 4b 0.722 0.406 0.785
F 4b 0.866 0.249 0.256
F 4b 0.964 0.340 0.596
F 4b 0.972 0.407 0.286
F 2a 0.629 0.500 0.232
F 2a 0.877 0.500 0.731
F 2a 0.820 0.500 0.103
F 2a 0.571 0.500 0.599
Yb has 8 F at 2.14–2.32 Å; Tl has 8 F at 2.14–2.35 Å.
Volume 11.74 Å³/atom. Energy +0.1 meV/atom.
By those neighbours, the Yb polyhedra share corners and edges with one another and form a three-dimensional network; the Tl polyhedra share corners with one another and form sheets. All the bonds between cations and anions together form a three-dimensional network.

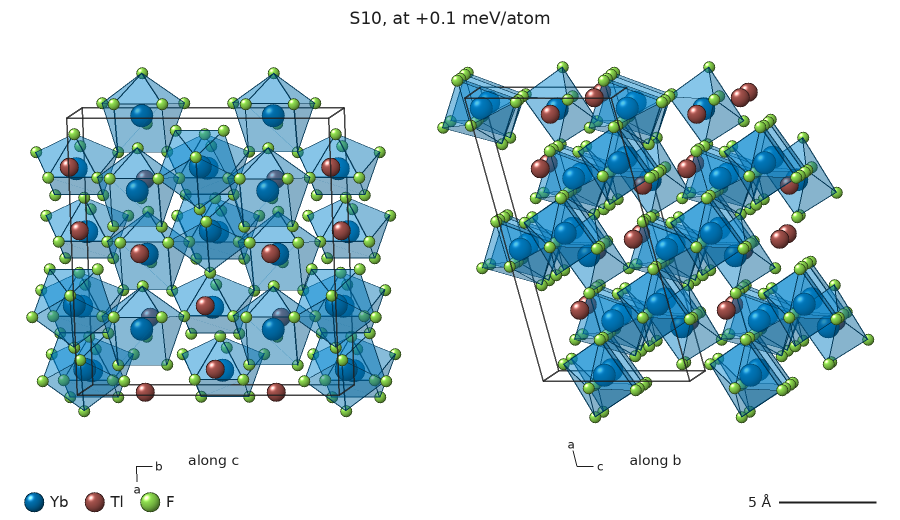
S10, at +0.1 meV/atom, seen along c (left) and along b (right), with its conventional cell outlined. Polyhedra are drawn round Yb, and the bonds of Tl are left out.

S11, with 32 atoms in the cell that was calculated:
Cm; a 9.182, b 13.576, c 6.025, α 90.0, β 90.1, γ 90.0
Yb 2a 0.179 0.000 0.414
Yb 4b 0.430 0.249 0.649
Yb 2a 0.386 0.000 0.917
Yb 2a 0.682 0.000 0.412
Tl 2a 0.888 0.000 0.918
Tl 4b 0.637 0.750 0.145
F 2a 0.097 0.000 0.752
F 2a 0.961 0.000 0.258
F 4b 0.230 0.908 0.118
F 4b 0.731 0.908 0.111
F 4b 0.481 0.660 0.950
F 4b 0.835 0.093 0.624
F 4b 0.332 0.094 0.619
F 4b 0.581 0.344 0.442
F 4b 0.713 0.750 0.806
F 2a 0.468 0.000 0.252
F 4b 0.584 0.843 0.439
F 2a 0.590 0.000 0.738
F 4b 0.479 0.156 0.947
F 4b 0.341 0.749 0.319
Yb has 8 F at 2.14–2.32 Å; Tl has 8 F at 2.14–2.34 Å.
Volume 11.74 Å³/atom. Energy +0.1 meV/atom.
By those neighbours, the Yb polyhedra share corners and edges with one another and form a three-dimensional network; the Tl polyhedra share corners with one another and form sheets. All the bonds between cations and anions together form a three-dimensional network.

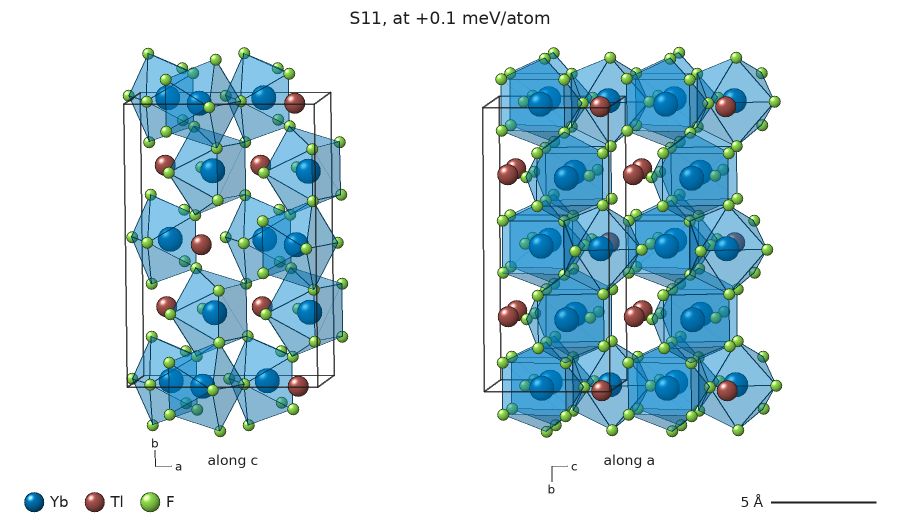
S11, at +0.1 meV/atom, seen along c (left) and along a (right), with its conventional cell outlined. Polyhedra are drawn round Yb, and the bonds of Tl are left out.

S12, with 32 atoms in the cell that was calculated:
Pm; a 7.565, b 6.786, c 7.584, α 90.0, β 105.4, γ 90.0
Yb 1b 0.898 0.500 0.402
Yb 1a 0.532 0.000 0.274
Yb 1b 0.396 0.500 0.907
Yb 1b 0.442 0.500 0.453
Yb 1a 0.027 0.000 0.772
Tl 1a 0.572 0.000 0.815
Tl 1b 0.935 0.500 0.947
Tl 1a 0.076 0.000 0.314
F 2c 0.481 0.813 0.018
F 2c 0.828 0.817 0.873
F 1a 0.786 0.000 0.196
F 2c 0.643 0.688 0.356
F 2c 0.495 0.684 0.708
F 1b 0.325 0.500 0.161
F 1b 0.693 0.500 0.045
F 2c 0.982 0.813 0.515
F 1a 0.168 0.000 0.069
F 1a 0.282 0.000 0.698
F 2c 0.333 0.815 0.375
F 2c 0.137 0.686 0.856
F 2c 0.998 0.683 0.204
F 1b 0.811 0.500 0.655
F 1b 0.191 0.500 0.538
F 1a 0.669 0.000 0.571
Yb has 8 F at 2.14–2.32 Å; Tl has 8 F at 2.14–2.33 Å.
Volume 11.73 Å³/atom. Energy +0.1 meV/atom.
By those neighbours, the Yb polyhedra share corners and edges with one another and form a three-dimensional network; the Tl polyhedra share corners with one another and form chains. All the bonds between cations and anions together form a three-dimensional network.

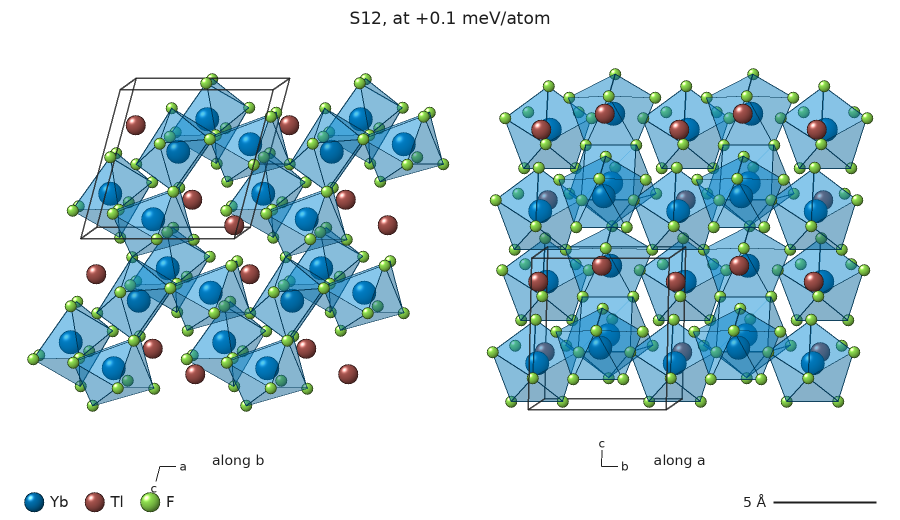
S12, at +0.1 meV/atom, seen along b (left) and along a (right), with its conventional cell outlined. Polyhedra are drawn round Yb, and the bonds of Tl are left out.

S13, with 64 atoms in the cell that was calculated:
Pm; a 4.594, b 27.156, c 6.023, α 90.0, β 90.1, γ 90.0
Yb 2c 0.048 0.875 0.130
Yb 2c 0.549 0.750 0.367
Yb 1a 0.548 0.000 0.368
Yb 2c 0.049 0.375 0.131
Yb 2c 0.462 0.625 0.634
Yb 1b 0.548 0.500 0.365
Tl 1a 0.962 0.000 0.863
Tl 2c 0.462 0.125 0.636
Tl 2c 0.963 0.749 0.862
Tl 1b 0.962 0.500 0.863
F 2c 0.851 0.953 0.157
F 2c 0.853 0.203 0.157
F 2c 0.648 0.205 0.668
F 2c 0.647 0.954 0.668
F 2c 0.351 0.828 0.342
F 2c 0.147 0.079 0.831
F 2c 0.612 0.875 0.975
F 2c 0.866 0.125 0.461
F 2c 0.147 0.171 0.830
F 2c 0.351 0.922 0.341
F 2c 0.370 0.750 0.036
F 1a 0.112 0.000 0.524
F 2c 0.113 0.749 0.524
F 1a 0.367 0.000 0.038
F 2c 0.854 0.454 0.158
F 2c 0.853 0.703 0.158
F 2c 0.647 0.703 0.664
F 2c 0.647 0.454 0.665
F 2c 0.357 0.328 0.336
F 2c 0.150 0.579 0.833
F 2c 0.623 0.375 0.971
F 2c 0.881 0.625 0.465
F 2c 0.151 0.671 0.834
F 2c 0.357 0.422 0.337
F 1b 0.113 0.500 0.525
F 1b 0.372 0.500 0.034
Yb has 8 F at 2.15–2.32 Å; Tl has 8 F at 2.14–2.35 Å.
Volume 11.74 Å³/atom. Energy +0.1 meV/atom.
By those neighbours, the Yb polyhedra share corners and edges with one another and form a three-dimensional network; the Tl polyhedra share corners with one another and form isolated groups and chains. All the bonds between cations and anions together form a three-dimensional network.

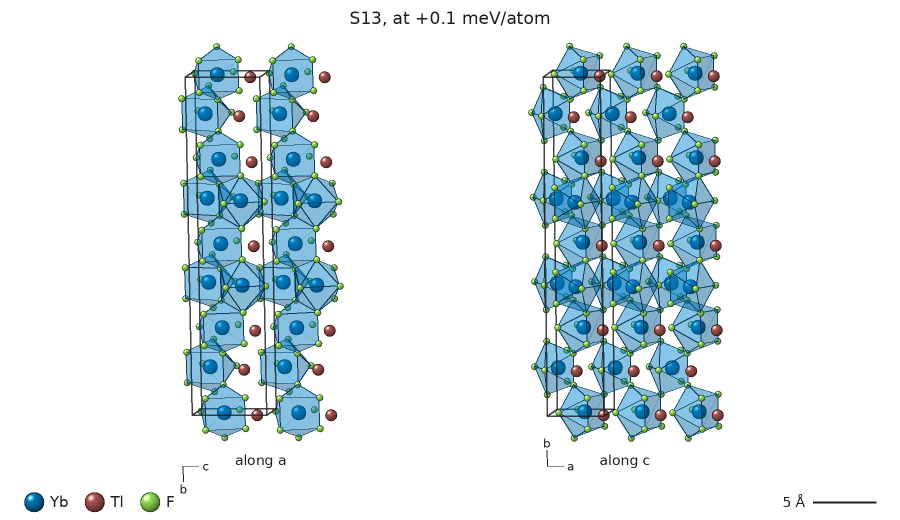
S13, at +0.1 meV/atom, seen along a (left) and along c (right), with its conventional cell outlined. Polyhedra are drawn round Yb, and the bonds of Tl are left out.

S14, with 64 atoms in the cell that was calculated:
P1; a 4.593, b 9.076, c 18.154, α 96.8, β 90.1, γ 90.1
Yb 0.460 0.321 0.410
Yb 0.546 0.938 0.467
Yb 0.960 0.688 0.343
Yb 0.963 0.186 0.093
Yb 0.462 0.818 0.159
Yb 0.548 0.435 0.218
Yb 0.461 0.319 0.909
Yb 0.960 0.688 0.843
Yb 0.957 0.191 0.594
Yb 0.459 0.822 0.659
Tl 0.048 0.570 0.036
Tl 0.047 0.071 0.285
Tl 0.045 0.575 0.535
Tl 0.548 0.934 0.967
Tl 0.046 0.073 0.785
Tl 0.545 0.437 0.717
F 0.859 0.929 0.372
F 0.155 0.518 0.415
F 0.896 0.241 0.370
F 0.142 0.020 0.010
F 0.364 0.263 0.288
F 0.158 0.016 0.165
F 0.860 0.426 0.122
F 0.651 0.180 0.495
F 0.861 0.244 0.213
F 0.159 0.330 0.008
F 0.652 0.491 0.339
F 0.858 0.746 0.463
F 0.362 0.078 0.381
F 0.156 0.831 0.258
F 0.390 0.265 0.133
F 0.386 0.769 0.383
F 0.637 0.487 0.492
F 0.639 0.985 0.242
F 0.897 0.738 0.121
F 0.129 0.520 0.260
F 0.361 0.757 0.039
F 0.653 0.678 0.245
F 0.658 0.987 0.087
F 0.364 0.575 0.132
F 0.861 0.929 0.873
F 0.157 0.518 0.915
F 0.897 0.242 0.870
F 0.128 0.024 0.510
F 0.360 0.262 0.788
F 0.155 0.020 0.665
F 0.859 0.432 0.623
F 0.658 0.175 0.994
F 0.859 0.248 0.714
F 0.153 0.333 0.508
F 0.657 0.490 0.837
F 0.861 0.746 0.964
F 0.361 0.078 0.880
F 0.156 0.832 0.758
F 0.393 0.268 0.632
F 0.397 0.766 0.882
F 0.641 0.484 0.992
F 0.639 0.986 0.742
F 0.895 0.745 0.619
F 0.141 0.524 0.760
F 0.361 0.767 0.538
F 0.657 0.678 0.744
F 0.651 0.994 0.589
F 0.359 0.582 0.629
Yb has 8 F at 2.15–2.32 Å; Tl has 8 F at 2.14–2.35 Å.
Volume 11.74 Å³/atom. Energy +0.1 meV/atom.
By those neighbours, the Yb polyhedra share corners and edges with one another and form a three-dimensional network; the Tl polyhedra share corners with one another and form isolated groups and chains. All the bonds between cations and anions together form a three-dimensional network.

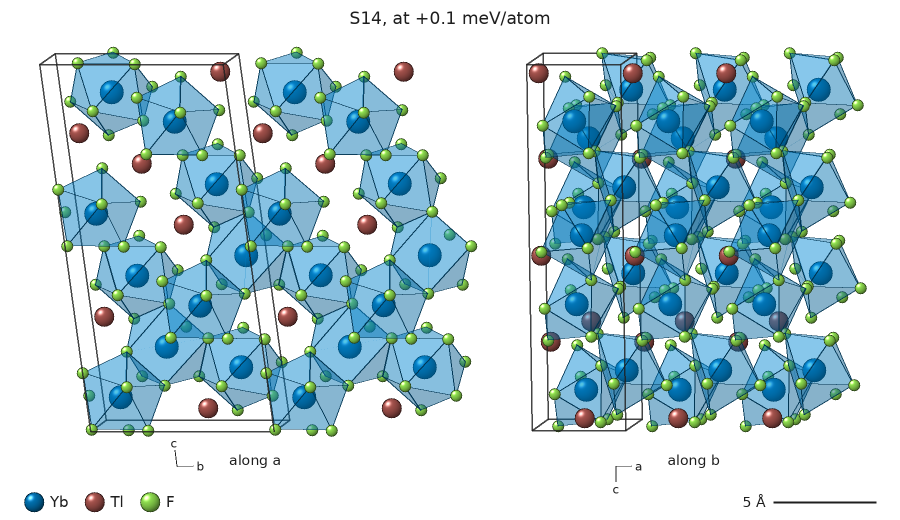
S14, at +0.1 meV/atom, seen along a (left) and along b (right), with its conventional cell outlined. Polyhedra are drawn round Yb, and the bonds of Tl are left out.

S15, with 32 atoms in the cell that was calculated:
Pm; a 4.596, b 13.579, c 6.022, α 90.0, β 90.1, γ 90.0
Yb 2c 0.953 0.750 0.131
Yb 1a 0.452 0.000 0.367
Yb 1b 0.454 0.500 0.368
Yb 1a 0.039 0.000 0.865
Tl 1b 0.040 0.500 0.862
Tl 2c 0.539 0.249 0.635
F 2c 0.151 0.594 0.156
F 2c 0.144 0.094 0.162
F 2c 0.350 0.092 0.664
F 2c 0.354 0.591 0.668
F 2c 0.649 0.843 0.340
F 2c 0.853 0.340 0.830
F 2c 0.388 0.751 0.974
F 2c 0.132 0.251 0.462
F 2c 0.855 0.156 0.834
F 2c 0.649 0.656 0.341
F 1a 0.620 0.000 0.033
F 1b 0.890 0.500 0.523
F 1a 0.878 0.000 0.528
F 1b 0.636 0.500 0.038
Yb has 8 F at 2.15–2.32 Å; Tl has 8 F at 2.14–2.34 Å.
Volume 11.74 Å³/atom. Energy +0.1 meV/atom.
By those neighbours, the Yb polyhedra share corners and edges with one another and form a three-dimensional network; the Tl polyhedra share corners with one another and form chains. All the bonds between cations and anions together form a three-dimensional network.

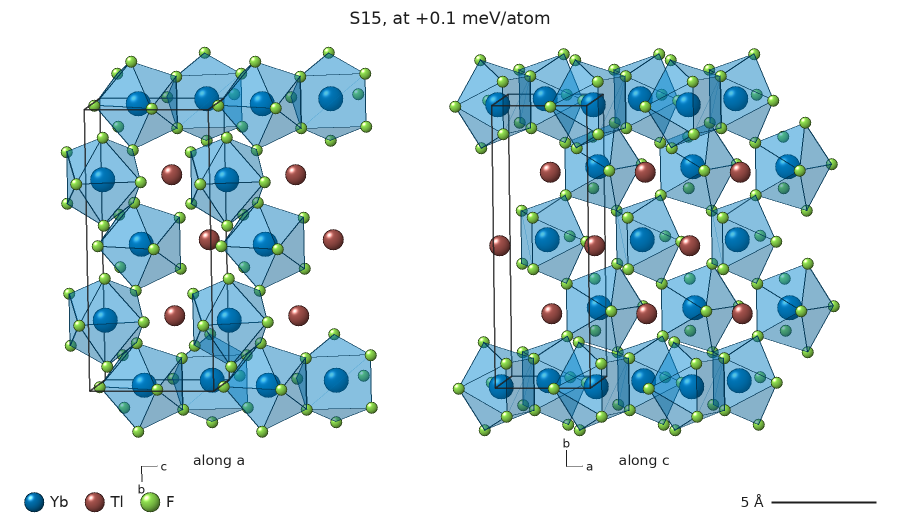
S15, at +0.1 meV/atom, seen along a (left) and along c (right), with its conventional cell outlined. Polyhedra are drawn round Yb, and the bonds of Tl are left out.

S16, with 64 atoms in the cell that was calculated:
P1; a 7.574, b 7.574, c 13.578, α 90.0, β 90.0, γ 74.6
Yb 0.658 0.206 0.250
Yb 0.159 0.712 0.249
Yb 0.790 0.840 0.000
Yb 0.289 0.341 0.999
Yb 0.704 0.661 0.250
Yb 0.659 0.207 0.749
Yb 0.838 0.295 0.499
Yb 0.158 0.712 0.750
Yb 0.790 0.839 0.499
Yb 0.291 0.343 0.500
Tl 0.197 0.168 0.250
Tl 0.835 0.300 0.000
Tl 0.336 0.801 0.000
Tl 0.199 0.165 0.749
Tl 0.334 0.803 0.499
Tl 0.699 0.662 0.749
F 0.594 0.739 0.093
F 0.400 0.260 0.342
F 0.955 0.071 0.250
F 0.046 0.916 0.999
F 0.258 0.911 0.341
F 0.904 0.759 0.343
F 0.090 0.241 0.091
F 0.743 0.097 0.093
F 0.758 0.404 0.343
F 0.244 0.598 0.093
F 0.592 0.740 0.405
F 0.399 0.259 0.156
F 0.739 0.095 0.406
F 0.092 0.244 0.407
F 0.756 0.406 0.159
F 0.242 0.601 0.407
F 0.258 0.911 0.158
F 0.903 0.759 0.155
F 0.431 0.045 0.000
F 0.545 0.415 0.999
F 0.930 0.544 0.000
F 0.071 0.460 0.249
F 0.452 0.576 0.250
F 0.584 0.953 0.249
F 0.589 0.740 0.590
F 0.402 0.256 0.843
F 0.956 0.067 0.749
F 0.040 0.930 0.500
F 0.260 0.910 0.841
F 0.900 0.755 0.843
F 0.093 0.243 0.591
F 0.741 0.095 0.594
F 0.759 0.408 0.839
F 0.241 0.602 0.593
F 0.590 0.739 0.910
F 0.403 0.257 0.656
F 0.744 0.097 0.906
F 0.090 0.241 0.908
F 0.759 0.405 0.656
F 0.243 0.598 0.906
F 0.259 0.910 0.658
F 0.901 0.755 0.656
F 0.428 0.046 0.499
F 0.545 0.414 0.500
F 0.924 0.546 0.499
F 0.084 0.455 0.750
F 0.454 0.570 0.749
F 0.583 0.952 0.750
Yb has 8 F at 2.13–2.32 Å; Tl has 8 F at 2.14–2.35 Å.
Volume 11.73 Å³/atom. Energy +0.1 meV/atom.
By those neighbours, the Yb polyhedra share corners and edges with one another and form a three-dimensional network; the Tl polyhedra share corners with one another and form sheets. All the bonds between cations and anions together form a three-dimensional network.

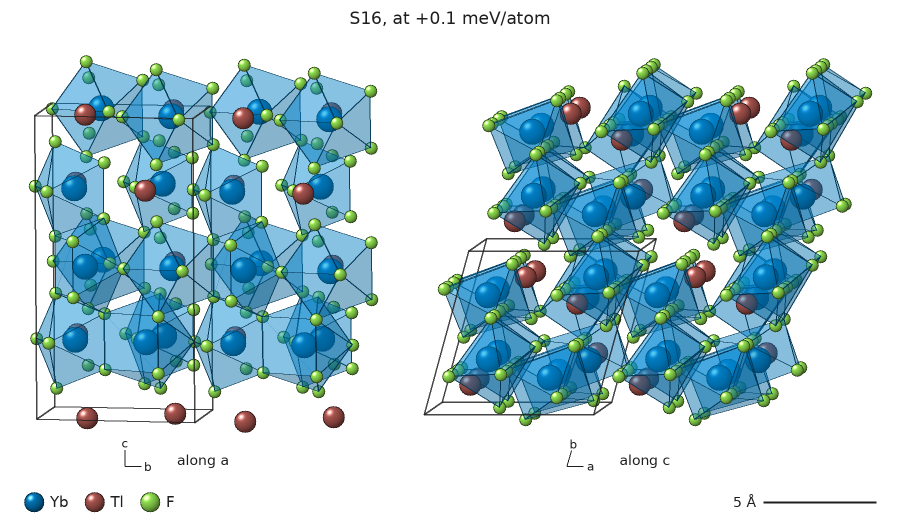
S16, at +0.1 meV/atom, seen along a (left) and along c (right), with its conventional cell outlined. Polyhedra are drawn round Yb, and the bonds of Tl are left out.

S17, with 64 atoms in the cell that was calculated:
Pm; a 7.575, b 6.786, c 15.029, α 90.0, β 103.6, γ 90.0
Yb 1a 0.037 0.000 0.831
Yb 1a 0.292 0.000 0.580
Yb 1b 0.736 0.500 0.897
Yb 1b 0.989 0.500 0.647
Yb 1a 0.513 0.000 0.852
Yb 1a 0.535 0.000 0.330
Yb 1b 0.715 0.500 0.420
Yb 1a 0.790 0.000 0.081
Yb 1b 0.235 0.500 0.396
Yb 1b 0.485 0.500 0.146
Tl 1a 0.767 0.000 0.601
Tl 1b 0.217 0.500 0.919
Tl 1b 0.471 0.500 0.669
Tl 1a 0.264 0.000 0.100
Tl 1b 0.967 0.500 0.169
Tl 1a 0.011 0.000 0.352
F 2c 0.537 0.685 0.798
F 2c 0.961 0.187 0.703
F 1a 0.046 0.000 0.979
F 1b 0.449 0.500 0.522
F 2c 0.542 0.184 0.631
F 2c 0.709 0.188 0.953
F 2c 0.791 0.684 0.548
F 2c 0.968 0.686 0.873
F 2c 0.285 0.183 0.879
F 2c 0.224 0.685 0.622
F 1b 0.761 0.500 0.716
F 1b 0.191 0.500 0.774
F 1b 0.509 0.500 0.966
F 1a 0.999 0.000 0.543
F 1a 0.304 0.000 0.726
F 1a 0.747 0.000 0.793
F 2c 0.034 0.683 0.297
F 2c 0.456 0.186 0.201
F 1a 0.547 0.000 0.479
F 1b 0.940 0.500 0.024
F 2c 0.038 0.183 0.131
F 2c 0.207 0.187 0.452
F 2c 0.286 0.683 0.046
F 2c 0.466 0.689 0.372
F 2c 0.785 0.185 0.382
F 2c 0.719 0.688 0.123
F 1b 0.259 0.500 0.216
F 1b 0.684 0.500 0.274
F 1b 0.009 0.500 0.464
F 1a 0.495 0.000 0.038
F 1a 0.795 0.000 0.229
F 1a 0.243 0.000 0.293
Yb has 8 F at 2.14–2.32 Å; Tl has 8 F at 2.14–2.33 Å.
Volume 11.73 Å³/atom. Energy +0.2 meV/atom.
By those neighbours, the Yb polyhedra share corners and edges with one another and form a three-dimensional network; the Tl polyhedra share corners with one another and form chains. All the bonds between cations and anions together form a three-dimensional network.

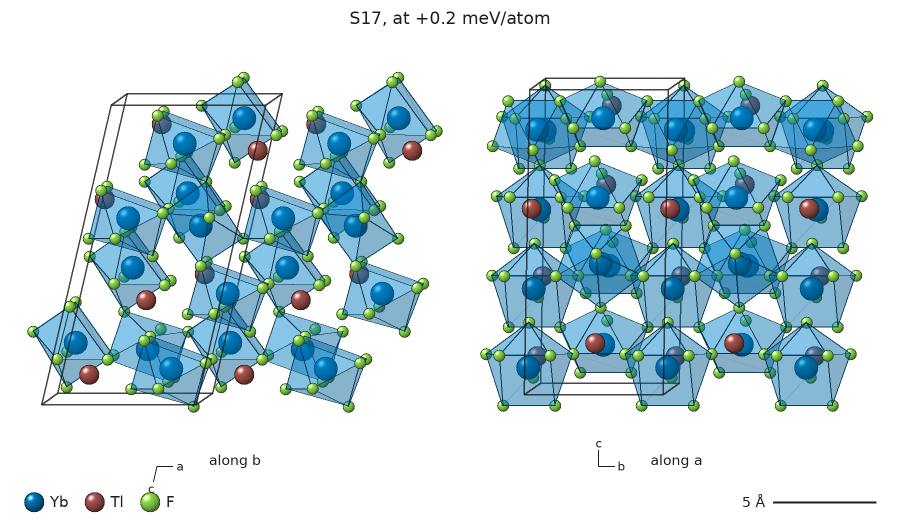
S17, at +0.2 meV/atom, seen along b (left) and along a (right), with its conventional cell outlined. Polyhedra are drawn round Yb, and the bonds of Tl are left out.

S18, with 64 atoms in the cell that was calculated:
P1; a 7.567, b 8.195, c 12.922, α 92.1, β 93.4, γ 109.8
Yb 0.992 0.876 0.877
Yb 0.562 0.565 0.067
Yb 0.242 0.627 0.626
Yb 0.815 0.318 0.818
Yb 0.792 0.839 0.341
Yb 0.488 0.376 0.376
Yb 0.064 0.068 0.568
Yb 0.545 0.091 0.590
Yb 0.738 0.125 0.127
Yb 0.312 0.816 0.317
Tl 0.297 0.339 0.839
Tl 0.964 0.396 0.398
Tl 0.044 0.589 0.090
Tl 0.214 0.145 0.147
Tl 0.467 0.897 0.897
Tl 0.718 0.648 0.647
F 0.588 0.387 0.888
F 0.699 0.838 0.839
F 0.747 0.273 0.276
F 0.017 0.444 0.946
F 0.448 0.542 0.722
F 0.496 0.650 0.340
F 0.065 0.579 0.263
F 0.410 0.604 0.921
F 0.844 0.683 0.997
F 0.612 0.856 0.044
F 0.034 0.310 0.132
F 0.708 0.138 0.952
F 0.335 0.635 0.137
F 0.948 0.587 0.589
F 0.500 0.525 0.525
F 0.761 0.692 0.195
F 0.196 0.789 0.972
F 0.749 0.402 0.091
F 0.316 0.329 0.013
F 0.663 0.356 0.673
F 0.096 0.433 0.747
F 0.865 0.608 0.796
F 0.784 0.565 0.381
F 0.454 0.387 0.201
F 0.085 0.883 0.384
F 0.195 0.337 0.338
F 0.252 0.775 0.774
F 0.520 0.943 0.443
F 0.939 0.034 0.224
F 0.002 0.154 0.840
F 0.572 0.081 0.764
F 0.910 0.105 0.423
F 0.342 0.183 0.496
F 0.114 0.359 0.545
F 0.537 0.818 0.630
F 0.204 0.637 0.451
F 0.838 0.136 0.635
F 0.446 0.088 0.088
F 0.998 0.023 0.025
F 0.276 0.194 0.693
F 0.691 0.287 0.474
F 0.249 0.902 0.589
F 0.821 0.830 0.515
F 0.158 0.853 0.171
F 0.589 0.933 0.246
F 0.361 0.107 0.294
F 0.287 0.063 0.880
F 0.958 0.889 0.702
Yb has 8 F at 2.14–2.32 Å; Tl has 8 F at 2.14–2.34 Å.
Volume 11.74 Å³/atom. Energy +0.2 meV/atom.

S19, with 64 atoms in the cell that was calculated:
Cm; a 12.046, b 27.157, c 4.594, α 90.0, β 90.1, γ 90.0
Yb 4b 0.754 0.875 0.536
Yb 4b 0.005 0.625 0.952
Yb 2a 0.873 0.000 0.038
Yb 4b 0.872 0.749 0.038
Yb 4b 0.753 0.625 0.541
Yb 2a 0.371 0.000 0.038
Tl 4b 0.120 0.749 0.452
Tl 4b 0.006 0.875 0.952
Tl 2a 0.119 0.000 0.453
Tl 2a 0.620 0.000 0.451
F 4b 0.768 0.797 0.342
F 4b 0.767 0.547 0.344
F 4b 0.021 0.546 0.136
F 4b 0.022 0.794 0.139
F 4b 0.859 0.922 0.842
F 4b 0.105 0.671 0.639
F 4b 0.768 0.953 0.341
F 4b 0.021 0.703 0.136
F 4b 0.175 0.875 0.105
F 4b 0.950 0.749 0.603
F 4b 0.022 0.954 0.138
F 4b 0.920 0.625 0.369
F 4b 0.103 0.829 0.639
F 4b 0.105 0.579 0.639
F 4b 0.857 0.578 0.846
F 4b 0.859 0.828 0.842
F 4b 0.920 0.875 0.358
F 4b 0.175 0.625 0.110
F 2a 0.707 0.000 0.859
F 4b 0.767 0.703 0.344
F 2a 0.950 0.000 0.602
F 4b 0.857 0.672 0.846
F 4b 0.103 0.921 0.639
F 4b 0.706 0.750 0.860
F 2a 0.206 0.000 0.860
F 2a 0.451 0.000 0.603
Yb has 8 F at 2.15–2.32 Å; Tl has 8 F at 2.14–2.35 Å.
Volume 11.74 Å³/atom. Energy +0.2 meV/atom.

S20, with 64 atoms in the cell that was calculated:
Pm; a 9.178, b 6.786, c 12.054, α 90.0, β 90.0, γ 90.0
Yb 1b 0.916 0.500 0.933
Yb 1a 0.666 0.000 0.318
Yb 1a 0.463 0.000 0.065
Yb 1b 0.712 0.500 0.184
Yb 1a 0.459 0.000 0.567
Yb 1b 0.213 0.500 0.184
Yb 1a 0.963 0.000 0.565
Yb 1b 0.211 0.500 0.685
Yb 1a 0.962 0.000 0.067
Yb 1b 0.712 0.500 0.683
Tl 1b 0.421 0.500 0.931
Tl 1a 0.670 0.000 0.817
Tl 1b 0.419 0.500 0.433
Tl 1a 0.167 0.000 0.819
Tl 1b 0.919 0.500 0.431
Tl 1a 0.171 0.000 0.318
F 2c 0.511 0.817 0.418
F 2c 0.262 0.683 0.835
F 1a 0.243 0.000 0.988
F 1b 0.494 0.500 0.263
F 2c 0.366 0.314 0.078
F 2c 0.513 0.183 0.915
F 1a 0.746 0.000 0.986
F 1b 0.631 0.500 0.014
F 1a 0.371 0.000 0.732
F 2c 0.865 0.688 0.081
F 1b 0.121 0.500 0.021
F 2c 0.614 0.188 0.169
F 2c 0.613 0.187 0.669
F 2c 0.762 0.316 0.831
F 1a 0.379 0.000 0.234
F 1b 0.494 0.500 0.762
F 2c 0.010 0.814 0.917
F 2c 0.760 0.685 0.333
F 1a 0.750 0.000 0.485
F 1b 0.997 0.500 0.764
F 2c 0.864 0.313 0.578
F 2c 0.012 0.183 0.415
F 1a 0.241 0.000 0.489
F 1b 0.122 0.500 0.519
F 1a 0.872 0.000 0.231
F 2c 0.363 0.687 0.580
F 1b 0.623 0.500 0.518
F 2c 0.114 0.187 0.672
F 2c 0.117 0.186 0.171
F 2c 0.263 0.317 0.334
F 1a 0.873 0.000 0.730
F 1b 0.994 0.500 0.262
Yb has 8 F at 2.14–2.32 Å; Tl has 8 F at 2.14–2.33 Å.
Volume 11.73 Å³/atom. Energy +0.2 meV/atom.

S21, with 64 atoms in the cell that was calculated:
P1; a 8.195, b 10.165, c 10.178, α 72.6, β 72.6, γ 72.5
Yb 0.898 0.603 0.997
Yb 0.398 0.354 0.747
Yb 0.604 0.366 0.028
Yb 0.399 0.722 0.879
Yb 0.900 0.472 0.628
Yb 0.899 0.104 0.499
Yb 0.399 0.852 0.249
Yb 0.399 0.221 0.380
Yb 0.103 0.117 0.780
Yb 0.897 0.971 0.132
Tl 0.606 0.501 0.391
Tl 0.105 0.251 0.143
Tl 0.108 0.614 0.277
Tl 0.605 0.002 0.894
Tl 0.106 0.753 0.642
Tl 0.606 0.866 0.529
F 0.357 0.298 0.160
F 0.458 0.494 0.859
F 0.540 0.390 0.252
F 0.645 0.588 0.953
F 0.357 0.632 0.326
F 0.957 0.586 0.770
F 0.644 0.429 0.613
F 0.039 0.473 0.168
F 0.814 0.347 0.838
F 0.182 0.408 0.410
F 0.854 0.382 0.075
F 0.457 0.835 0.020
F 0.540 0.226 0.920
F 0.144 0.679 0.864
F 0.809 0.814 0.878
F 0.681 0.633 0.184
F 0.309 0.564 0.627
F 0.180 0.382 0.936
F 0.315 0.594 0.089
F 0.681 0.659 0.660
F 0.959 0.742 0.112
F 0.858 0.550 0.408
F 0.145 0.339 0.704
F 0.040 0.140 0.004
F 0.357 0.801 0.659
F 0.458 0.993 0.362
F 0.540 0.893 0.751
F 0.645 0.087 0.456
F 0.354 0.133 0.828
F 0.957 0.084 0.272
F 0.644 0.927 0.115
F 0.041 0.977 0.670
F 0.809 0.850 0.341
F 0.185 0.908 0.907
F 0.858 0.883 0.579
F 0.458 0.335 0.521
F 0.540 0.723 0.418
F 0.144 0.178 0.364
F 0.810 0.313 0.376
F 0.680 0.134 0.687
F 0.310 0.062 0.128
F 0.181 0.884 0.436
F 0.308 0.103 0.590
F 0.684 0.157 0.159
F 0.957 0.245 0.610
F 0.856 0.049 0.912
F 0.145 0.836 0.205
F 0.040 0.643 0.500
Yb has 8 F at 2.14–2.32 Å; Tl has 8 F at 2.14–2.34 Å.
Volume 11.74 Å³/atom. Energy +0.2 meV/atom.

S22, with 64 atoms in the cell that was calculated:
P1; a 4.620, b 6.005, c 27.187, α 90.2, β 90.0, γ 90.0
Yb 0.542 0.607 0.063
Yb 0.958 0.111 0.313
Yb 0.040 0.376 0.188
Yb 0.957 0.107 0.063
Yb 0.543 0.611 0.312
Yb 0.459 0.875 0.938
Yb 0.036 0.377 0.688
Yb 0.958 0.113 0.562
Yb 0.536 0.610 0.813
Yb 0.459 0.878 0.437
Tl 0.457 0.880 0.188
Tl 0.043 0.376 0.938
Tl 0.451 0.880 0.687
Tl 0.543 0.610 0.563
Tl 0.951 0.107 0.813
Tl 0.043 0.383 0.437
F 0.345 0.584 0.141
F 0.358 0.580 0.390
F 0.156 0.088 0.391
F 0.142 0.075 0.142
F 0.852 0.406 0.018
F 0.647 0.909 0.267
F 0.356 0.574 0.984
F 0.142 0.077 0.234
F 0.123 0.772 0.062
F 0.346 0.585 0.234
F 0.153 0.081 0.985
F 0.376 0.277 0.311
F 0.648 0.906 0.108
F 0.649 0.909 0.360
F 0.851 0.409 0.358
F 0.851 0.404 0.110
F 0.376 0.273 0.064
F 0.123 0.776 0.313
F 0.887 0.711 0.938
F 0.608 0.216 0.188
F 0.635 0.207 0.939
F 0.851 0.406 0.265
F 0.649 0.902 0.016
F 0.863 0.707 0.188
F 0.339 0.587 0.643
F 0.352 0.576 0.891
F 0.154 0.083 0.893
F 0.142 0.081 0.640
F 0.854 0.415 0.518
F 0.641 0.912 0.769
F 0.356 0.576 0.482
F 0.141 0.074 0.732
F 0.138 0.782 0.561
F 0.340 0.586 0.735
F 0.155 0.090 0.484
F 0.356 0.278 0.812
F 0.655 0.903 0.607
F 0.641 0.904 0.861
F 0.839 0.401 0.858
F 0.852 0.409 0.610
F 0.387 0.275 0.563
F 0.108 0.772 0.814
F 0.891 0.720 0.437
F 0.607 0.215 0.687
F 0.640 0.209 0.438
F 0.840 0.401 0.765
F 0.654 0.905 0.515
F 0.856 0.708 0.689
Yb has 8 F at 2.15–2.32 Å; Tl has 8 F at 2.14–2.39 Å.
Volume 11.79 Å³/atom. Energy +0.2 meV/atom.

S23, with 64 atoms in the cell that was calculated:
Pm; a 7.574, b 6.786, c 15.029, α 90.0, β 103.6, γ 90.0
Yb 1a 0.352 0.000 0.009
Yb 1a 0.630 0.000 0.237
Yb 1b 0.809 0.500 0.327
Yb 1b 0.576 0.500 0.054
Yb 1a 0.386 0.000 0.486
Yb 1b 0.328 0.500 0.301
Yb 1a 0.132 0.000 0.738
Yb 1b 0.083 0.500 0.554
Yb 1a 0.875 0.000 0.987
Yb 1b 0.827 0.500 0.802
Tl 1b 0.056 0.500 0.075
Tl 1a 0.105 0.000 0.257
Tl 1b 0.565 0.500 0.574
Tl 1a 0.861 0.000 0.507
Tl 1b 0.310 0.500 0.826
Tl 1a 0.606 0.000 0.756
F 2c 0.124 0.183 0.036
F 2c 0.885 0.317 0.454
F 1a 0.641 0.000 0.385
F 1b 0.348 0.500 0.123
F 2c 0.560 0.688 0.278
F 2c 0.879 0.815 0.288
F 1a 0.885 0.000 0.136
F 1b 0.779 0.500 0.181
F 1a 0.093 0.000 0.449
F 2c 0.807 0.313 0.029
F 1b 0.541 0.500 0.427
F 2c 0.549 0.812 0.109
F 2c 0.300 0.814 0.357
F 2c 0.125 0.684 0.202
F 1a 0.335 0.000 0.194
F 1b 0.103 0.500 0.369
F 2c 0.634 0.183 0.536
F 2c 0.376 0.315 0.954
F 1a 0.143 0.000 0.884
F 1b 0.855 0.500 0.622
F 2c 0.062 0.686 0.780
F 2c 0.381 0.817 0.787
F 1a 0.393 0.000 0.633
F 1b 0.283 0.500 0.681
F 1a 0.585 0.000 0.950
F 2c 0.316 0.314 0.528
F 1b 0.029 0.500 0.930
F 2c 0.054 0.813 0.609
F 2c 0.798 0.813 0.858
F 2c 0.630 0.683 0.702
F 1a 0.839 0.000 0.699
F 1b 0.600 0.500 0.873
Yb has 8 F at 2.13–2.32 Å; Tl has 8 F at 2.14–2.33 Å.
Volume 11.73 Å³/atom. Energy +0.2 meV/atom.

S24, with 64 atoms in the cell that was calculated:
Pm; a 7.566, b 6.787, c 15.043, α 90.0, β 103.6, γ 90.0
Yb 1a 0.039 0.000 0.831
Yb 1a 0.294 0.000 0.580
Yb 1b 0.735 0.500 0.896
Yb 1b 0.990 0.500 0.647
Yb 1a 0.538 0.000 0.329
Yb 1b 0.719 0.500 0.419
Yb 1a 0.783 0.000 0.080
Yb 1b 0.963 0.500 0.170
Yb 1b 0.238 0.500 0.396
Yb 1b 0.483 0.500 0.146
Tl 1a 0.769 0.000 0.601
Tl 1b 0.217 0.500 0.919
Tl 1b 0.473 0.500 0.667
Tl 1a 0.513 0.000 0.850
Tl 1a 0.259 0.000 0.101
Tl 1a 0.014 0.000 0.351
F 2c 0.537 0.683 0.795
F 2c 0.961 0.187 0.702
F 1a 0.044 0.000 0.979
F 1b 0.451 0.500 0.521
F 2c 0.543 0.183 0.630
F 2c 0.705 0.187 0.951
F 2c 0.793 0.683 0.547
F 2c 0.969 0.687 0.873
F 2c 0.288 0.183 0.880
F 2c 0.225 0.686 0.622
F 1b 0.763 0.500 0.715
F 1b 0.190 0.500 0.774
F 1b 0.508 0.500 0.966
F 1a 0.001 0.000 0.542
F 1a 0.300 0.000 0.727
F 1a 0.746 0.000 0.792
F 2c 0.037 0.684 0.297
F 2c 0.454 0.187 0.201
F 1a 0.551 0.000 0.478
F 1b 0.933 0.500 0.024
F 2c 0.033 0.185 0.131
F 2c 0.211 0.187 0.452
F 2c 0.282 0.683 0.046
F 2c 0.470 0.687 0.371
F 2c 0.788 0.185 0.381
F 2c 0.714 0.689 0.122
F 1b 0.257 0.500 0.214
F 1b 0.694 0.500 0.272
F 1b 0.012 0.500 0.463
F 1a 0.491 0.000 0.042
F 1a 0.795 0.000 0.230
F 1a 0.245 0.000 0.292
Yb has 8 F at 2.14–2.32 Å; Tl has 8 F at 2.14–2.33 Å.
Volume 11.73 Å³/atom. Energy +0.2 meV/atom.

S25, with 64 atoms in the cell that was calculated:
P1; a 7.575, b 10.169, c 10.174, α 83.7, β 78.6, γ 78.6
Yb 0.988 0.331 0.322
Yb 0.532 0.308 0.298
Yb 0.899 0.491 0.983
Yb 0.035 0.056 0.048
Yb 0.405 0.741 0.233
Yb 0.533 0.807 0.799
Yb 0.900 0.992 0.482
Yb 0.034 0.558 0.549
Yb 0.403 0.241 0.733
Yb 0.353 0.513 0.005
Tl 0.494 0.080 0.071
Tl 0.858 0.262 0.753
Tl 0.860 0.760 0.253
Tl 0.992 0.829 0.822
Tl 0.355 0.012 0.503
Tl 0.495 0.579 0.571
F 0.934 0.865 0.041
F 0.098 0.631 0.941
F 0.097 0.447 0.126
F 0.936 0.551 0.358
F 0.238 0.375 0.365
F 0.762 0.639 0.132
F 0.451 0.520 0.199
F 0.432 0.302 0.106
F 0.738 0.126 0.117
F 0.451 0.708 0.011
F 0.646 0.455 0.945
F 0.432 0.615 0.794
F 0.105 0.184 0.176
F 0.951 0.457 0.761
F 0.152 0.699 0.190
F 0.787 0.376 0.180
F 0.292 0.126 0.931
F 0.950 0.269 0.947
F 0.603 0.200 0.874
F 0.621 0.432 0.425
F 0.789 0.690 0.868
F 0.268 0.388 0.880
F 0.602 0.384 0.691
F 0.293 0.440 0.617
F 0.936 0.367 0.542
F 0.098 0.136 0.439
F 0.101 0.952 0.623
F 0.934 0.048 0.857
F 0.237 0.876 0.869
F 0.761 0.141 0.630
F 0.448 0.019 0.698
F 0.432 0.797 0.609
F 0.738 0.628 0.620
F 0.447 0.206 0.511
F 0.645 0.953 0.446
F 0.433 0.117 0.289
F 0.110 0.686 0.676
F 0.950 0.954 0.260
F 0.148 0.203 0.695
F 0.790 0.878 0.681
F 0.292 0.627 0.432
F 0.951 0.770 0.448
F 0.603 0.699 0.375
F 0.610 0.935 0.925
F 0.787 0.188 0.368
F 0.263 0.890 0.380
F 0.603 0.882 0.192
F 0.292 0.940 0.119
Yb has 8 F at 2.14–2.32 Å; Tl has 8 F at 2.14–2.35 Å.
Volume 11.73 Å³/atom. Energy +0.2 meV/atom.
